# The orderings of LaYb2Ge3F19 on framework F2

The nominal charges in LaYb2Ge3F19 are La +3, Yb +2, Ge +4 and F -1. This lists ways in which its elements can be arranged on one framework, each relaxed, atoms and cell together. These energies come from a learned interatomic potential, not from DFT, and are for static structures at zero pressure.

Framework F2 was taken from state S6. In its cell of 50 atoms, La and Yb share sites, which gives 15 arrangements. With the shared sites taken as alike it has space group P1, and 1 symmetry operations map the cell on itself. Symmetry leaves 15 distinct ones, and all were relaxed.

The mean cell, in Å and degrees: a 7.875, b 7.831, c 11.780, α 72.4, β 89.1, γ 79.5
Its other atoms, in fractional coordinates:
Ge 0.475 0.446 0.785
Ge 0.184 0.927 0.459
Ge 0.974 0.313 0.139
Ge 0.900 0.886 0.780
Ge 0.409 0.752 0.115
Ge 0.660 0.867 0.438
F 0.427 0.367 0.939
F 0.297 0.878 0.600
F 0.248 0.484 0.748
F 0.472 0.148 0.581
F 0.128 0.858 0.807
F 0.966 0.664 0.307
F 0.500 0.216 0.784
F 0.419 0.910 0.392
F 0.938 0.310 0.288
F 0.193 0.173 0.434
F 0.984 0.071 0.177
F 0.517 0.509 0.628
F 0.177 0.798 0.096
F 0.522 0.262 0.316
F 0.199 0.135 0.867
F 0.872 0.126 0.763
F 0.390 0.969 0.139
F 0.203 0.273 0.166
F 0.970 0.551 0.101
F 0.877 0.855 0.936
F 0.137 0.233 0.644
F 0.673 0.902 0.764
F 0.696 0.072 0.045
F 0.701 0.409 0.822
F 0.418 0.536 0.094
F 0.928 0.644 0.811
F 0.780 0.279 0.494
F 0.693 0.953 0.272
F 0.238 0.520 0.473
F 0.438 0.847 0.962
F 0.930 0.921 0.628
F 0.746 0.353 0.114
F 0.669 0.635 0.418
F 0.911 0.531 0.601
F 0.456 0.669 0.792
F 0.002 0.320 0.988
F 0.642 0.714 0.141
F 0.394 0.645 0.271
The shared sites:
1 0.888 0.834 0.128
2 0.366 0.993 0.754
3 0.002 0.410 0.461
4 0.503 0.223 0.137
5 0.505 0.404 0.455
6 0.995 0.362 0.784

Each line gives the elements on the shared sites in that order, the space group before relaxing if it isn't P1, the number of arrangements that symmetry makes the same as this one, the relaxed volume in Å³/atom, and the energy in meV per atom above the lowest state of LaYb2Ge3F19 that the search found. 

Yb Yb Yb La La Yb, ×1, 13.47, +13.4
Yb La Yb La Yb Yb, ×1, 13.77, +1.7
Yb La Yb Yb La Yb, ×1, 13.62, +8.0
Yb La Yb Yb Yb La, ×1, 13.71, +7.1
La Yb La Yb Yb Yb, ×1, 13.51, +14.3
Yb Yb Yb La Yb La, ×1, 13.66, +8.0
Yb Yb Yb Yb La La, ×1, 13.49, +10.8
Yb La La Yb Yb Yb, ×1, 13.61, +7.7
Yb Yb La La Yb Yb, ×1, 13.57, +13.0
La Yb Yb Yb Yb La, ×1, 13.57, +7.7
Yb Yb La Yb La Yb, ×1, 13.49, +13.8
La Yb Yb Yb La Yb, ×1, 13.53, +10.9
La Yb Yb La Yb Yb, ×1, 13.74, +8.9
Yb Yb La Yb Yb La, ×1, 13.53, +17.7
La La Yb Yb Yb Yb, ×1, 13.69, 0.0

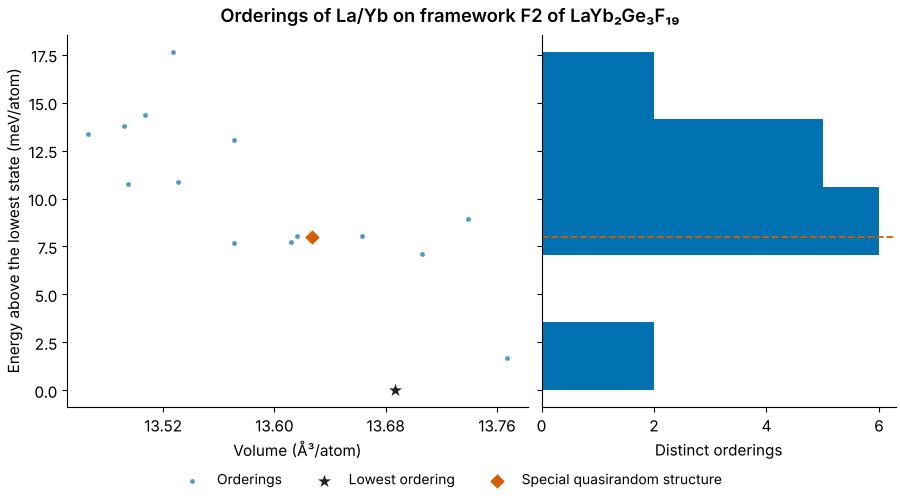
The 15 distinct orderings of La/Yb in the 50-atom cell of framework F2 lie from 0.0 to +17.7 meV/atom once relaxed. The special quasirandom structure lies at +8.0. The mean over all arrangements is +9.5.
